# Carrier masses and polarons: Sc3Si2As3F32, polymorph S1

The bands are VASP's, in r²SCAN, with a Hubbard U where the polymorph has one.

The nominal charges in Sc3Si2As3F32 are Sc +3, Si +4, As +5 and F -1.

## Carrier masses and polarons of Sc3Si2As3F32 (S1)

The values are those of state S1, which stands for the polymorph.

### The bands

The cell, in Å, is the one relaxed in r²SCAN+rVV10, with 40 atoms. Tensors below are in its Cartesian frame, directions in square brackets are the nearest short multiples of its vectors, within 8°, and k-points are fractions of its reciprocal vectors.

```
    7.3033     0.0877     0.0041
    2.2672     7.3738    -0.0162
    3.4845     1.6600    10.4817
```

The density was found in r²SCAN without spin–orbit coupling, in VASP, with plane waves to 500 eV on a 4×4×3 mesh. rVV10, which serves the forces, is left out.

VASP printed these iterations, with the energy, its change and the residuals:

```
       N       E                     dE             d eps       ncg     rms          rms(c)
DAV:   1    -0.327033375703E+03   -0.32703E+03   -0.73265E+00 16200   0.172E+01    0.408E+00
DAV:   2    -0.326828136800E+03    0.20524E+00   -0.79375E-01 17464   0.692E+00    0.256E+00
DAV:   3    -0.326827829443E+03    0.30736E-03   -0.14474E-01 18120   0.227E+00    0.134E+00
DAV:   4    -0.326829007717E+03   -0.11783E-02   -0.29925E-02 18096   0.143E+00    0.341E-01
DAV:   5    -0.326827146642E+03    0.18611E-02   -0.88243E-03 18768   0.710E-01    0.102E-01
DAV:   6    -0.326827523502E+03   -0.37686E-03   -0.16316E-03 16896   0.288E-01    0.659E-02
DAV:   7    -0.326827535383E+03   -0.11881E-04   -0.86669E-05  7848   0.121E-01    0.329E-02
DAV:   8    -0.326827507836E+03    0.27548E-04   -0.13437E-04  8216   0.114E-01    0.158E-02
DAV:   9    -0.326827489992E+03    0.17844E-04   -0.10422E-04  7144   0.962E-02    0.833E-03
DAV:  10    -0.326827465546E+03    0.24446E-04   -0.38724E-05  6736   0.629E-02    0.548E-03
DAV:  11    -0.326827435476E+03    0.30070E-04   -0.28694E-05  6688   0.506E-02    0.139E-03
DAV:  12    -0.326827457974E+03   -0.22499E-04   -0.25665E-05  6288   0.464E-02    0.152E-03
DAV:  13    -0.326827458551E+03   -0.57644E-06   -0.17437E-05  6176   0.395E-02
   1 F= -.32682746E+03 E0= -.32682746E+03  d E =-.209310E-25
```

Transport needs the bands' slopes within a few kT of each edge, which a uniform mesh smooths over where a valley is narrow. So the levels were found on a 6×6×4 mesh. No band bends sharply enough near an edge to need a finer spacing there. The mesh has 76 distinct k-points. 32 valence and 11 conduction bands come within 1.2 eV of the edges, and BoltzTraP2 fitted each by a Fourier series that reaches 80 Å in real space. The density, the levels and the fit took 3334 s on 16 CPUs (AMD EPYC).

These are the levels in eV that VASP returned at those k-points, beginning with the nearest to either edge. V1 is the highest valence level and C1 the lowest conduction level.

| k | V3 | V2 | V1 | C1 | C2 | C3 |
| --- | --- | --- | --- | --- | --- | --- |
| (0, 0, 0) | −3.1744 | −3.1323 | −3.0661 | 3.1119 | 3.3259 | 3.4391 |
| (0, 0, 0.25) | −3.1764 | −3.1311 | −3.0664 | 3.1396 | 3.3482 | 3.4435 |
| (0, 0, 0.5) | −3.1787 | −3.1298 | −3.0666 | 3.1651 | 3.3855 | 3.4736 |
| (0, 0.167, 0) | −3.1762 | −3.1367 | −3.0697 | 3.1442 | 3.3383 | 3.4444 |
| (0, 0.167, −0.25) | −3.1774 | −3.1368 | −3.0698 | 3.1683 | 3.3711 | 3.4630 |
| (0, 0.167, 0.25) | −3.1777 | −3.1354 | −3.0700 | 3.1646 | 3.3427 | 3.4363 |
| (0, 0.167, 0.5) | −3.1792 | −3.1355 | −3.0702 | 3.1871 | 3.3893 | 3.4480 |
| (0, 0.333, 0) | −3.1787 | −3.1470 | −3.0771 | 3.2109 | 3.3698 | 3.4463 |
| (0, 0.333, −0.25) | −3.1779 | −3.1490 | −3.0774 | 3.2232 | 3.3982 | 3.4497 |
| (0, 0.333, 0.25) | −3.1795 | −3.1470 | −3.0776 | 3.2205 | 3.3609 | 3.4396 |
| (0, 0.333, 0.5) | −3.1788 | −3.1489 | −3.0776 | 3.2330 | 3.3925 | 3.4356 |
| (0.167, 0, 0) | −3.1741 | −3.1315 | −3.0809 | 3.1403 | 3.3243 | 3.4694 |
| (0.167, 0, −0.25) | −3.1768 | −3.1296 | −3.0810 | 3.1623 | 3.3631 | 3.4677 |
| (0, 0.5, 0) | −3.1787 | −3.1537 | −3.0812 | 3.2448 | 3.3943 | 3.4402 |
| (0, 0.5, 0.25) | −3.1778 | −3.1561 | −3.0813 | 3.2509 | 3.3916 | 3.4401 |
| (0.167, 0, 0.25) | −3.1736 | −3.1318 | −3.0814 | 3.1573 | 3.3351 | 3.4764 |
| (0.167, 0, 0.5) | −3.1762 | −3.1300 | −3.0815 | 3.1770 | 3.3860 | 3.4943 |
| (0, 0.5, 0.5) | −3.1768 | −3.1590 | −3.0819 | 3.2576 | 3.3875 | 3.4400 |
| (0.167, 0.167, 0) | −3.1767 | −3.1356 | −3.0833 | 3.1359 | 3.3372 | 3.4795 |
| (0.167, 0.167, −0.25) | −3.1778 | −3.1338 | −3.0836 | 3.1561 | 3.3814 | 3.4976 |
| (0.167, 0.167, 0.25) | −3.1765 | −3.1349 | −3.0838 | 3.1478 | 3.3324 | 3.4729 |
| (0.167, 0.167, 0.5) | −3.1777 | −3.1333 | −3.0841 | 3.1673 | 3.3818 | 3.4783 |
| (0.167, −0.167, 0) | −3.1754 | −3.1358 | −3.0862 | 3.1930 | 3.3401 | 3.4657 |
| (0.167, −0.167, −0.25) | −3.1771 | −3.1354 | −3.0862 | 3.2068 | 3.3620 | 3.4525 |
| (0.167, −0.167, 0.25) | −3.1750 | −3.1376 | −3.0866 | 3.2074 | 3.3637 | 3.4768 |
| (0.167, −0.167, 0.5) | −3.1768 | −3.1372 | −3.0866 | 3.2189 | 3.4033 | 3.4541 |
| (0.167, 0.333, 0) | −3.1783 | −3.1449 | −3.0916 | 3.1803 | 3.3723 | 3.4762 |
| (0.167, 0.333, 0.25) | −3.1793 | −3.1447 | −3.0917 | 3.1860 | 3.3558 | 3.4704 |
| (0.167, 0.333, −0.25) | −3.1772 | −3.1449 | −3.0921 | 3.1915 | 3.4046 | 3.4792 |
| (0.167, 0.333, 0.5) | −3.1782 | −3.1449 | −3.0923 | 3.1977 | 3.3856 | 3.4687 |
| (0.167, −0.333, 0) | −3.1790 | −3.1453 | −3.0943 | 3.2392 | 3.3769 | 3.4668 |
| (0.167, −0.333, −0.25) | −3.1782 | −3.1473 | −3.0944 | 3.2449 | 3.3766 | 3.4624 |
| (0.167, −0.333, 0.25) | −3.1784 | −3.1479 | −3.0946 | 3.2458 | 3.3998 | 3.4583 |
| (0.167, −0.333, 0.5) | −3.1776 | −3.1504 | −3.0948 | 3.2513 | 3.4023 | 3.4506 |
| (0.167, 0.5, 0.25) | −3.1792 | −3.1527 | −3.0974 | 3.2344 | 3.3894 | 3.4615 |
| (0.167, 0.5, 0) | −3.1787 | −3.1510 | −3.0977 | 3.2306 | 3.4003 | 3.4618 |
| (0.167, 0.5, 0.5) | −3.1771 | −3.1557 | −3.0981 | 3.2400 | 3.3901 | 3.4636 |
| (0.167, 0.5, −0.25) | −3.1766 | −3.1537 | −3.0981 | 3.2358 | 3.4018 | 3.4641 |
| (0.333, 0, 0) | −3.1767 | −3.1328 | −3.1081 | 3.1852 | 3.3404 | 3.5220 |
| (0.333, 0, 0.25) | −3.1746 | −3.1353 | −3.1081 | 3.1908 | 3.3529 | 3.5248 |
| (0.333, 0, 0.5) | −3.1752 | −3.1343 | −3.1088 | 3.1947 | 3.4091 | 3.5121 |
| (0.333, 0, −0.25) | −3.1772 | −3.1319 | −3.1088 | 3.1902 | 3.3863 | 3.5115 |
| (0.333, 0.167, 0) | −3.1782 | −3.1371 | −3.1102 | 3.1650 | 3.3493 | 3.5324 |
| (0.333, 0.167, 0.25) | −3.1783 | −3.1386 | −3.1104 | 3.1687 | 3.3455 | 3.5222 |
| (0.333, 0.167, −0.25) | −3.1778 | −3.1348 | −3.1113 | 3.1724 | 3.3935 | 3.5224 |
| (0.333, 0.167, 0.5) | −3.1774 | −3.1361 | −3.1114 | 3.1760 | 3.3920 | 3.5079 |
| (0.333, −0.167, 0) | −3.1772 | −3.1397 | −3.1126 | 3.2167 | 3.3597 | 3.5194 |
| (0.333, −0.167, −0.25) | −3.1778 | −3.1410 | −3.1130 | 3.2183 | 3.3825 | 3.5075 |
| (0.333, −0.167, 0.25) | −3.1760 | −3.1418 | −3.1134 | 3.2204 | 3.3874 | 3.5107 |
| (0.333, −0.167, 0.5) | −3.1761 | −3.1432 | −3.1136 | 3.2216 | 3.4250 | 3.4833 |
| (0.5, 0, 0.5) | −3.1813 | −3.1420 | −3.1157 | 3.2011 | 3.4329 | 3.5093 |
| (0.5, 0, 0) | −3.1848 | −3.1383 | −3.1158 | 3.2001 | 3.3592 | 3.5393 |
| (0.5, 0, 0.25) | −3.1831 | −3.1401 | −3.1158 | 3.2006 | 3.3886 | 3.5352 |
| (0.5, 0.167, 0) | −3.1849 | −3.1457 | −3.1180 | 3.1990 | 3.3655 | 3.5366 |
| (0.5, 0.167, 0.25) | −3.1846 | −3.1484 | −3.1183 | 3.1996 | 3.3726 | 3.5236 |
| (0.5, 0.167, −0.25) | −3.1838 | −3.1454 | −3.1184 | 3.2003 | 3.4008 | 3.5219 |
| (0.5, 0.167, 0.5) | −3.1831 | −3.1481 | −3.1185 | 3.2010 | 3.4141 | 3.5027 |
| (0.333, 0.333, 0.25) | −3.1809 | −3.1473 | −3.1193 | 3.1808 | 3.3683 | 3.4965 |
| (0.333, 0.333, 0) | −3.1791 | −3.1462 | −3.1194 | 3.1791 | 3.3815 | 3.5015 |
| (0.333, 0.333, 0.5) | −3.1800 | −3.1461 | −3.1203 | 3.1867 | 3.3922 | 3.4887 |
| (0.333, 0.333, −0.25) | −3.1781 | −3.1450 | −3.1204 | 3.1846 | 3.4070 | 3.4939 |
| (0.333, −0.333, 0) | −3.1795 | −3.1516 | −3.1211 | 3.2288 | 3.3869 | 3.4984 |
| (0.333, −0.333, −0.25) | −3.1783 | −3.1545 | −3.1215 | 3.2304 | 3.3868 | 3.4920 |
| (0.333, −0.333, 0.25) | −3.1800 | −3.1521 | −3.1220 | 3.2315 | 3.4041 | 3.4847 |
| (0.333, −0.333, 0.5) | −3.1786 | −3.1555 | −3.1224 | 3.2330 | 3.4050 | 3.4770 |
| (0.5, 0.333, 0) | −3.1850 | −3.1594 | −3.1245 | 3.2019 | 3.3857 | 3.4994 |
| (0.5, 0.333, −0.25) | −3.1852 | −3.1587 | −3.1249 | 3.2043 | 3.4039 | 3.4887 |
| (0.5, 0.333, 0.25) | −3.1847 | −3.1621 | −3.1251 | 3.2027 | 3.3823 | 3.4897 |
| (0.5, 0.333, 0.5) | −3.1849 | −3.1613 | −3.1255 | 3.2052 | 3.4016 | 3.4773 |
| (0.333, 0.5, 0) | −3.1795 | −3.1533 | −3.1260 | 3.2118 | 3.4067 | 3.4718 |
| (0.333, 0.5, 0.25) | −3.1810 | −3.1545 | −3.1261 | 3.2135 | 3.3986 | 3.4692 |
| (0.333, 0.5, −0.25) | −3.1782 | −3.1550 | −3.1264 | 3.2148 | 3.4045 | 3.4751 |
| (0.333, 0.5, 0.5) | −3.1800 | −3.1562 | −3.1265 | 3.2169 | 3.3963 | 3.4721 |
| (0.5, 0.5, 0) | −3.1859 | −3.1648 | −3.1288 | 3.2061 | 3.4024 | 3.4721 |
| (0.5, 0.5, 0.25) | −3.1852 | −3.1664 | −3.1294 | 3.2079 | 3.4016 | 3.4662 |
| (0.5, 0.5, 0.5) | −3.1842 | −3.1687 | −3.1301 | 3.2098 | 3.4002 | 3.4607 |

BoltzTraP2 returned −3.0661 eV for the valence band's top and 3.1119 eV for the conduction band's bottom. Their difference is a gap of 6.178 eV, against 6.164 eV in the run that relaxed the cell, which had rVV10 and other settings. A semilocal gap is too narrow, and a hybrid functional widens it by mixing in exact exchange. In separate runs in our DFT code, the dielectric-dependent hybrid of r²SCAN made this state's gap 6.090 eV wider than r²SCAN did, so for transport the two sides were moved that much further apart. That matters only for carriers that heat excites across it, and leaves the masses as they are.

A series can swing between its points, so 28 further k-points beside the edges were calculated and kept out of the fit:

| k | V1 calculated | V1 fitted | C1 calculated | C1 fitted |
| --- | --- | --- | --- | --- |
| (−0.005, 0.007, 0.018) | −3.0662 | −3.0661 | 3.1122 | 3.1122 |
| (0.026, −0.019, 0.013) | −3.0667 | −3.0666 | 3.1139 | 3.1140 |
| (0.016, 0.047, −0.048) | −3.0666 | −3.0665 | 3.1156 | 3.1157 |
| (0.068, −0.038, −0.088) | −3.0692 | −3.0691 | 3.1271 | 3.1277 |
| (−0.005, 0.007, 0.268) | −3.0665 | −3.0664 | 3.1427 | 3.1426 |
| (0.026, −0.019, 0.263) | −3.0669 | −3.0669 | 3.1430 | 3.1429 |
| (0.016, 0.047, 0.202) | −3.0668 | −3.0667 | 3.1320 | 3.1323 |
| (0.068, −0.038, 0.162) | −3.0694 | −3.0693 | 3.1339 | 3.1346 |
| (−0.005, 0.007, −0.482) | −3.0666 | −3.0666 | 3.1651 | 3.1650 |
| (0.026, −0.019, −0.487) | −3.0670 | −3.0671 | 3.1664 | 3.1663 |
| (0.016, 0.047, 0.452) | −3.0669 | −3.0670 | 3.1650 | 3.1646 |
| (0.068, −0.038, 0.412) | −3.0696 | −3.0696 | 3.1680 | 3.1678 |
| (−0.005, 0.174, 0.018) | −3.0700 | −3.0701 | 3.1476 | 3.1478 |
| (0.026, 0.148, 0.013) | −3.0691 | −3.0691 | 3.1333 | 3.1332 |
| (0.016, 0.214, −0.048) | −3.0717 | −3.0716 | 3.1605 | 3.1604 |
| (0.068, 0.129, −0.088) | −3.0705 | −3.0703 | 3.1309 | 3.1308 |
| (−0.005, 0.174, 0.268) | −3.0703 | −3.0704 | 3.1704 | 3.1702 |
| (0.026, 0.148, 0.263) | −3.0695 | −3.0694 | 3.1563 | 3.1561 |
| (0.016, 0.214, 0.202) | −3.0718 | −3.0719 | 3.1696 | 3.1700 |
| (0.068, 0.129, 0.162) | −3.0707 | −3.0705 | 3.1331 | 3.1335 |
| (0.162, 0.007, 0.018) | −3.0801 | −3.0801 | 3.1373 | 3.1373 |
| (0.193, −0.019, 0.013) | −3.0856 | −3.0856 | 3.1524 | 3.1523 |
| (0.183, 0.047, −0.048) | −3.0833 | −3.0834 | 3.1393 | 3.1391 |
| (0.235, −0.038, −0.088) | −3.0934 | −3.0936 | 3.1732 | 3.1731 |
| (0.162, 0.174, 0.018) | −3.0828 | −3.0828 | 3.1361 | 3.1362 |
| (0.193, 0.148, 0.013) | −3.0869 | −3.0871 | 3.1367 | 3.1367 |
| (0.183, 0.214, −0.048) | −3.0878 | −3.0881 | 3.1477 | 3.1474 |
| (0.235, 0.129, −0.088) | −3.0938 | −3.0941 | 3.1484 | 3.1482 |

Over all the bands, weighted by how near each level is to its edge, the root mean square miss is 0.3 meV. The series doesn't overshoot the calculated edges.

### Valleys and band edges

A valley is a minimum of a band's distance from the gap. Minima with a barrier of under 15 meV between them count as one valley, which is placed at a point of symmetry if it holds one, and its depth is that of its lowest point. These lie within 0.3 eV of their edge. Copies are those that symmetry makes, less any that are joined in that way, and more copies or bands hold more carriers at the same energy.

| Carriers | k | Depth (eV) | Copies | Bands |
| --- | --- | --- | --- | --- |
| holes | (0, 0, 0) | 0.000 | 1 | 1 |
| holes | (0, 0, 0.5) | 0.063 | 1 | 1 |
| holes | (0, 0, 0) | 0.106 | 1 | 1 |
| holes | (0.5, 0, 0.5) | 0.139 | 1 | 1 |
| holes | (0.5, 0.5, 0.5) | 0.164 | 1 | 2 |
| holes | (0, 0.5, 0) | 0.223 | 1 | 1 |
| electrons | (0, 0, 0) | 0.000 | 1 | 1 |
| electrons | (0, 0, 0) | 0.208 | 1 | 1 |

The highest valence band is 0.06 eV wide among the calculated points, and the lowest conduction band 0.15 eV.

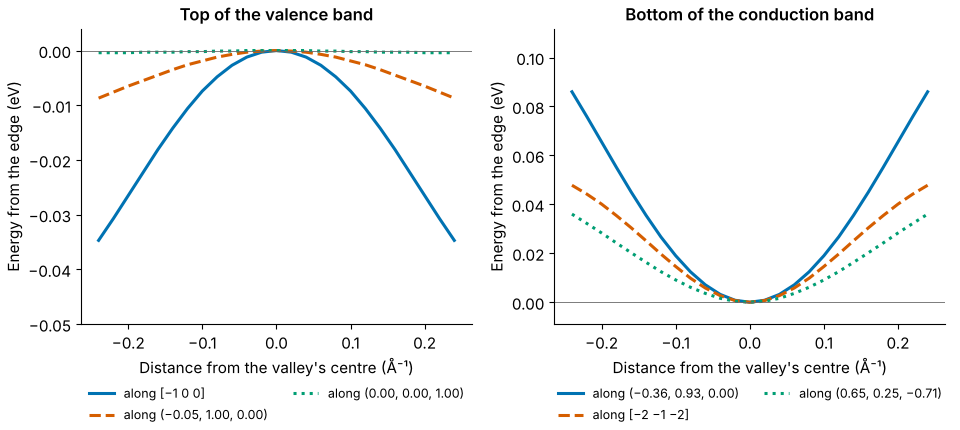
The interpolated bands of Sc3Si2As3F32 (S1) near each edge, in r²SCAN, along the three principal axes of that side's conductivity. Thick lines are the band at the edge, and thin ones any of the next three that come into view. The two panels have their own scales.

The band at the holes' edge, in eV from that edge, through k = (0, 0, 0):

| Distance (Å⁻¹) | Along [−1 0 0] | Along (−0.05, 1.00, 0.00) | Along (0.00, 0.00, 1.00) |
| --- | --- | --- | --- |
| −0.24 | −0.0347 | −0.0087 | −0.0004 |
| −0.22 | −0.0307 | −0.0076 | −0.0004 |
| −0.20 | −0.0265 | −0.0065 | −0.0004 |
| −0.18 | −0.0223 | −0.0055 | −0.0003 |
| −0.16 | −0.0181 | −0.0045 | −0.0003 |
| −0.14 | −0.0142 | −0.0035 | −0.0003 |
| −0.12 | −0.0106 | −0.0026 | −0.0002 |
| −0.10 | −0.0074 | −0.0019 | −0.0002 |
| −0.08 | −0.0048 | −0.0012 | −0.0001 |
| −0.06 | −0.0027 | −0.0007 | −0.0001 |
| −0.04 | −0.0012 | −0.0003 | 0.0000 |
| −0.02 | −0.0003 | −0.0001 | 0.0000 |
| 0.00 | 0.0000 | 0.0000 | 0.0000 |
| 0.02 | −0.0003 | −0.0001 | 0.0000 |
| 0.04 | −0.0012 | −0.0003 | 0.0000 |
| 0.06 | −0.0027 | −0.0007 | −0.0001 |
| 0.08 | −0.0048 | −0.0012 | −0.0001 |
| 0.10 | −0.0074 | −0.0019 | −0.0002 |
| 0.12 | −0.0106 | −0.0026 | −0.0002 |
| 0.14 | −0.0142 | −0.0035 | −0.0003 |
| 0.16 | −0.0181 | −0.0045 | −0.0003 |
| 0.18 | −0.0223 | −0.0055 | −0.0003 |
| 0.20 | −0.0265 | −0.0065 | −0.0004 |
| 0.22 | −0.0307 | −0.0076 | −0.0004 |
| 0.24 | −0.0347 | −0.0087 | −0.0004 |

Its rise is its mean move away from the gap at ±0.04 Å⁻¹, and a parabola has m/mₑ = 3.81 eV Å² × k² over that rise. These masses are the fitted series' at this one point, and the next section's average over all the warm carriers. A rise that is smaller than the fit's miss of 0.3 meV gives only a rough one.

| Along | Rise (meV) | Mass (mₑ) |
| --- | --- | --- |
| [−1 0 0] | 1.20 | 5.1 |
| (−0.05, 1.00, 0.00) | 0.30 | 20 |
| (0.00, 0.00, 1.00) | 0.00 | flat |

The band at the electrons' edge, in eV from that edge, through k = (0, 0, 0):

| Distance (Å⁻¹) | Along (−0.36, 0.93, 0.00) | Along [−2 −1 −2] | Along (0.65, 0.25, −0.71) |
| --- | --- | --- | --- |
| −0.24 | 0.0860 | 0.0478 | 0.0360 |
| −0.22 | 0.0759 | 0.0442 | 0.0322 |
| −0.20 | 0.0655 | 0.0401 | 0.0283 |
| −0.18 | 0.0551 | 0.0354 | 0.0242 |
| −0.16 | 0.0450 | 0.0304 | 0.0202 |
| −0.14 | 0.0355 | 0.0251 | 0.0163 |
| −0.12 | 0.0267 | 0.0197 | 0.0125 |
| −0.10 | 0.0190 | 0.0146 | 0.0091 |
| −0.08 | 0.0124 | 0.0098 | 0.0061 |
| −0.06 | 0.0071 | 0.0058 | 0.0036 |
| −0.04 | 0.0032 | 0.0027 | 0.0016 |
| −0.02 | 0.0008 | 0.0007 | 0.0004 |
| 0.00 | 0.0000 | 0.0000 | 0.0000 |
| 0.02 | 0.0008 | 0.0007 | 0.0004 |
| 0.04 | 0.0032 | 0.0027 | 0.0016 |
| 0.06 | 0.0071 | 0.0058 | 0.0036 |
| 0.08 | 0.0124 | 0.0098 | 0.0061 |
| 0.10 | 0.0190 | 0.0146 | 0.0091 |
| 0.12 | 0.0267 | 0.0197 | 0.0125 |
| 0.14 | 0.0355 | 0.0251 | 0.0163 |
| 0.16 | 0.0450 | 0.0304 | 0.0202 |
| 0.18 | 0.0551 | 0.0354 | 0.0242 |
| 0.20 | 0.0655 | 0.0401 | 0.0283 |
| 0.22 | 0.0759 | 0.0442 | 0.0322 |
| 0.24 | 0.0860 | 0.0478 | 0.0360 |

Its rises and masses are found in the same way.

| Along | Rise (meV) | Mass (mₑ) |
| --- | --- | --- |
| (−0.36, 0.93, 0.00) | 3.20 | 1.9 |
| [−2 −1 −2] | 2.70 | 2.3 |
| (0.65, 0.25, −0.71) | 1.60 | 3.8 |

### Effective masses

The mass that counts for conduction averages over every valley and band that the carriers occupy. With one time τ between collisions, σ = ne²τ/m, so the calculated σ/τ and n give the tensor 1/m without any knowledge of τ.

For holes at 300 K, BoltzTraP2 returned these densities and conductivities, with σ/τ in 10¹⁶ S/(m s):

| Fermi level into the band (eV) | Holes per cm³ | xx | xy | xz | yy | yz | zz |
| --- | --- | --- | --- | --- | --- | --- | --- |
| −0.300 | 1.31×10¹⁶ | 0.0029 | 0.0001 | 0.0000 | 0.0004 | 0.0000 | 0.0000 |
| −0.280 | 2.84×10¹⁶ | 0.0063 | 0.0003 | 0.0000 | 0.0008 | 0.0000 | 0.0000 |
| −0.260 | 6.15×10¹⁶ | 0.0138 | 0.0006 | 0.0000 | 0.0017 | 0.0000 | 0.0000 |
| −0.240 | 1.33×10¹⁷ | 0.0298 | 0.0012 | 0.0000 | 0.0036 | 0.0000 | 0.0001 |
| −0.220 | 2.89×10¹⁷ | 0.0646 | 0.0027 | 0.0000 | 0.0079 | 0.0000 | 0.0001 |
| −0.200 | 6.26×10¹⁷ | 0.1400 | 0.0057 | 0.0001 | 0.0171 | 0.0000 | 0.0003 |
| −0.180 | 1.36×10¹⁸ | 0.3034 | 0.0124 | 0.0001 | 0.0372 | 0.0001 | 0.0006 |
| −0.160 | 2.94×10¹⁸ | 0.6571 | 0.0270 | 0.0002 | 0.0805 | 0.0002 | 0.0013 |
| −0.140 | 6.37×10¹⁸ | 1.4215 | 0.0584 | 0.0005 | 0.1741 | 0.0005 | 0.0029 |
| −0.120 | 1.38×10¹⁹ | 3.0684 | 0.1261 | 0.0011 | 0.3760 | 0.0010 | 0.0063 |
| −0.100 | 2.97×10¹⁹ | 6.5908 | 0.2716 | 0.0024 | 0.8084 | 0.0022 | 0.0136 |
| −0.080 | 6.37×10¹⁹ | 14.0106 | 0.5805 | 0.0049 | 1.7222 | 0.0047 | 0.0293 |

Between those rows, the 1.0×10¹⁷ holes per cm³ of a net doping of 10¹⁷ have this σ/τ, in the same unit:

```
    0.022370     0.000918     0.000008
    0.000918     0.002739     0.000007
    0.000008     0.000007     0.000046
```

Dividing by ne²/mₑ = 0.2818, also in that unit, gives 1/m in 1/mₑ:

```
    0.07939     0.00326     0.00003
    0.00326     0.00972     0.00003
    0.00003     0.00003     0.00016
```

Its principal masses are 13 along [1 0 0], over 30 along (−0.05, 1.00, 0.00) and over 30 along (0.00, 0.00, 1.00). The conductivity mass of grains side by side is their harmonic mean, 33.6 mₑ, which says only that the band is flat and its carriers are localised. The Fermi level lies 0.247 eV from the edge, inside the gap, where one parabolic band of free electrons would hold 1.75×10¹⁵ per cm³. The density-of-states mass is therefore (1.00×10¹⁷/1.75×10¹⁵)^(2/3) = 14.8 mₑ.

With four different tenths of the k-points left out of the fit, though never the two at the edges, the conductivity mass is 33.70, 33.65, 33.69 and 33.84. Its largest change, 0.23 mₑ, is taken as the error from the sampling.

For electrons at 300 K, BoltzTraP2 returned these densities and conductivities, with σ/τ in 10¹⁶ S/(m s):

| Fermi level into the band (eV) | Electrons per cm³ | xx | xy | xz | yy | yz | zz |
| --- | --- | --- | --- | --- | --- | --- | --- |
| −0.260 | 1.06×10¹⁶ | 0.0029 | −0.0017 | 0.0005 | 0.0066 | 0.0002 | 0.0023 |
| −0.240 | 2.30×10¹⁶ | 0.0064 | −0.0037 | 0.0011 | 0.0144 | 0.0004 | 0.0049 |
| −0.220 | 4.98×10¹⁶ | 0.0139 | −0.0080 | 0.0023 | 0.0311 | 0.0008 | 0.0106 |
| −0.200 | 1.08×10¹⁷ | 0.0300 | −0.0173 | 0.0051 | 0.0675 | 0.0018 | 0.0231 |
| −0.180 | 2.34×10¹⁷ | 0.0651 | −0.0376 | 0.0110 | 0.1463 | 0.0039 | 0.0500 |
| −0.160 | 5.07×10¹⁷ | 0.1409 | −0.0814 | 0.0238 | 0.3170 | 0.0085 | 0.1083 |
| −0.140 | 1.10×10¹⁸ | 0.3052 | −0.1764 | 0.0515 | 0.6865 | 0.0184 | 0.2343 |
| −0.120 | 2.38×10¹⁸ | 0.6601 | −0.3816 | 0.1112 | 1.4852 | 0.0398 | 0.5063 |
| −0.100 | 5.14×10¹⁸ | 1.4239 | −0.8235 | 0.2395 | 3.2061 | 0.0856 | 1.0899 |
| −0.080 | 1.11×10¹⁹ | 3.0544 | −1.7685 | 0.5119 | 6.8889 | 0.1828 | 2.3279 |
| −0.060 | 2.37×10¹⁹ | 6.4765 | −3.7584 | 1.0770 | 14.6571 | 0.3836 | 4.8907 |
| −0.040 | 5.02×10¹⁹ | 13.4166 | −7.8208 | 2.1948 | 30.5743 | 0.7779 | 9.9386 |

Between those rows, the 1.0×10¹⁷ electrons per cm³ of a net doping of 10¹⁷ have this σ/τ, in the same unit:

```
    0.027826    -0.016078     0.004696
   -0.016078     0.062568     0.001680
    0.004696     0.001680     0.021379
```

Dividing by ne²/mₑ = 0.2818, also in that unit, gives 1/m in 1/mₑ:

```
    0.09875    -0.05706     0.01666
   -0.05706     0.22204     0.00596
    0.01666     0.00596     0.07587
```

Its principal masses are 4.1 along (−0.37, 0.93, 0.00), 11 along [2 1 2] and 17 along (−0.65, −0.25, 0.71). The conductivity mass of grains side by side is their harmonic mean, 7.56 mₑ. The Fermi level lies 0.202 eV from the edge, inside the gap, where one parabolic band of free electrons would hold 1.02×10¹⁶ per cm³. The density-of-states mass is therefore (1.00×10¹⁷/1.02×10¹⁶)^(2/3) = 4.59 mₑ.

With four different tenths of the k-points left out of the fit, though never the two at the edges, the conductivity mass is 7.573, 7.557, 7.561 and 7.563. Its largest change, 0.010 mₑ, is taken as the error from the sampling. BoltzTraP2's four fits and sums, for both carriers, took 19 s on 4 CPUs (AMD EPYC).

Hotter carriers reach further from the edge, where a band is no longer a parabola and other valleys begin:

| Carriers | T (K) | Lightest | Middle | Heaviest | Conductivity mass | Density-of-states mass |
| --- | --- | --- | --- | --- | --- | --- |
| holes | 300 | 12.6 | over 30 | over 30 | over 30 | 14.8 |
| holes | 600 | over 30 | over 30 | over 30 | over 30 | 13.6 |
| holes | 900 | over 30 | over 30 | over 30 | over 30 | 12.6 |
| electrons | 300 | 4.09 | 10.7 | 17.1 | 7.56 | 4.59 |
| electrons | 600 | 8.03 | 24.7 | over 30 | 15.8 | 5.06 |
| electrons | 900 | 12.8 | over 30 | over 30 | 24.6 | 4.88 |

### Polarons

A carrier in a polar crystal polarises the ions round it, and drags that cloud along. The coupling comes from the gap between the electronic permittivity ε∞ and the static one ε₀, which were calculated with the infrared response:

```
    2.000    -0.011     0.000
   -0.011     1.994     0.001
    0.000     0.001     1.924
```

```
    5.260    -0.062     0.047
   -0.062     5.553    -0.084
    0.047    -0.084     3.898
```

For long waves along x, y and z the longitudinal modes are the zeros of ε(ω), and each contributes a part of 1/ε∞ − 1/ε₀, here divided by three for the mean over the directions. The strongest are:

| Wave along | Energy (meV) | Frequency (THz) | Part of 1/ε∞ − 1/ε₀ |
| --- | --- | --- | --- |
| y | 65.1 | 15.74 | 0.0280 |
| x | 65.6 | 15.86 | 0.0239 |
| z | 71.3 | 17.25 | 0.0209 |
| z | 49.8 | 12.03 | 0.0088 |
| x | 66.4 | 16.05 | 0.0088 |
| x | 96.5 | 23.33 | 0.0076 |
| y | 83.9 | 20.28 | 0.0064 |
| y | 98.1 | 23.71 | 0.0052 |
| z | 36.5 | 8.81 | 0.0044 |
| z | 96.2 | 23.27 | 0.0043 |
| x | 69.2 | 16.74 | 0.0042 |
| z | 47.9 | 11.59 | 0.0038 |
| x | 130.0 | 31.44 | 0.0035 |
| z | 85.7 | 20.71 | 0.0034 |
| z | 115.6 | 27.95 | 0.0034 |
| y | 49.5 | 11.97 | 0.0034 |
| x | 48.6 | 11.75 | 0.0033 |
| y | 67.7 | 16.36 | 0.0033 |
| y | 19.8 | 4.79 | 0.0029 |
| x | 31.9 | 7.71 | 0.0026 |
| y | 66.3 | 16.03 | 0.0026 |
| y | 19.6 | 4.73 | 0.0026 |
| y | 25.3 | 6.12 | 0.0025 |
| y | 124.6 | 30.13 | 0.0025 |
| y | 36.0 | 8.69 | 0.0024 |
| x | 89.9 | 21.74 | 0.0024 |
| y | 95.2 | 23.03 | 0.0024 |
| y | 46.0 | 11.13 | 0.0023 |
| z | 47.2 | 11.42 | 0.0023 |
| z | 127.5 | 30.82 | 0.0023 |

All of them add up to 0.2982. They are replaced by the one phonon that a slow carrier would absorb as often, which is 44.4 meV at 300 K.

The holes have a mass over 30, so they are localised already, and the models of a polaron and a hydrogen-like dopant don't apply to them.

For electrons, with their conductivity mass at 300 K, Fröhlich's coupling is α = (1/ε∞ − 1/ε₀) √(m Ry/ħω) = 0.2982 × √(7.56 × 13.606/0.0444) = 14.36. Feynman's model ties the carrier by a spring to a second particle that stands for the cloud, and chooses its two frequencies v and w, in units of ω, to make the energy least. At 0 K they are 27.43 and 1.08, which binds the polaron by 1100 meV. At 300 K the free energy is least for 30.49 and 1.37. The length √(ħ/mω) is 4.8 Å, so the radius is 4.8 × √(3v/(2(v² − w²))) = 1.1 Å. That is under 5 Å, no more than a few bonds, so the continuum fails: its binding isn't to be believed, and its mass and mobility aren't given. Such a carrier is likely to trap itself on one site and move by hopping.

| Carriers | T (K) | Phonon (meV) | α | v | w | Radius (Å) |
| --- | --- | --- | --- | --- | --- | --- |
| electrons | 300 | 44.4 | 14.36 | 30.49 | 1.37 | 1.1 |
| electrons | 600 | 47.3 | 13.90 | 30.76 | 2.51 | 1.0 |
| electrons | 900 | 47.7 | 13.84 | 32.99 | 4.36 | 0.99 |

The model takes one round, parabolic band, with its mass at 300 K in every row, and one phonon, and leaves out the short-range pull of the lattice, which can trap a carrier even where the radius is large.

### The undoped crystal, and its dopants

A band holds carriers as N = 2(m kT/2πħ²)^(3/2) levels at its edge would, with m the density-of-states mass above. Heat then excites nᵢ = √(N_c N_v) exp(−E_g/2kT) of each kind. The gap is 6.178 + 6.090 = 12.268 eV, with the correction from the dielectric-dependent hybrid of r²SCAN, and is kept at its value for atoms at rest. Hybrids differ in how much exact exchange they mix in, and so in the gap. In the calculation of this polymorph's optics, HSE06 widens it by 7.903 − 6.163 = 1.740 eV. That would multiply nᵢ at 300 K by exp((6.090 − 1.740) eV/2kT), which is about 3.5×10³⁶, and shows how uncertain nᵢ is.

| T (K) | N_c (per cm³) | N_v (per cm³) | E_g/2kT | nᵢ (per cm³) | Fermi level above the valence top (eV) |
| --- | --- | --- | --- | --- | --- |
| 300 | 2.47×10²⁰ | 1.43×10²¹ | 237.27 | 5.35×10⁻⁸³ | 6.157 |
| 600 | 8.08×10²⁰ | 3.55×10²¹ | 118.64 | 5.08×10⁻³¹ | 6.172 |
| 900 | 1.41×10²¹ | 5.86×10²¹ | 79.09 | 1.29×10⁻¹³ | 6.189 |

A singly charged donor that kept the band's shape would hold one of its electrons as a hydrogen atom does. With the mean static permittivity of 4.904, it is bound by 13.606 eV × 7.56/4.904² = 4280 meV, at a radius of 0.529 Å × 4.904/7.56 = 0.34 Å. That is under 5 Å, too small for this picture, so the real level depends on the dopant and is likely to be deep.

### Limits

A mass's error bar is its largest change when a tenth of the k-points is left out of the fit. That covers the sampling alone, and not the functional or the model. No Boltzmann mobility is given for holes. The holes' conductivity mass is over 3 electron masses, so they would go only about an atomic spacing between collisions, and band transport doesn't describe them. No Boltzmann mobility is given for electrons. The electrons' conductivity mass is over 3 electron masses, so they would go only about an atomic spacing between collisions, and band transport doesn't describe them. Whether the crystal can be doped is a question for its defects.
